# Growing a film: the amorphous limit and substrates: Cs6SrCaEuHg2PbCl18, polymorph F1

The nominal charges in Cs6SrCaEuHg2PbCl18 are Cs +1, Sr +2, Ca +2, Eu +2, Hg +2, Pb +2 and Cl -1.

Five copies of S1, of 120 atoms each, were melted in the learned potential at 2500 K, which is superheated and no melting point, and held there for 8 ps. Each liquid was relaxed as it stood, and also cooled from 1875 to 500 K at 43 K/ps and then relaxed.

To melt it, the crystal was expanded and heated in steps. The slowest element's mean square displacement in each step, as the median of the five, and then in each held liquid over its second half:
```
1200 K  0.27 Å²
1600 K  0.59 Å²
2000 K  0.74 Å²
2500 K  4.98 Å²
in the liquids: 9.2 15.5 6.1 14.6 15.4 Å²
```

Energies in meV/atom at 0 K. Strongest Bragg peak (S1 has 0.90; above 0.5 not counted as a glass). Share of the nominal anions bonded to another one.
```
melt  quench   E - E(S1)  V/V(S1)  Bragg peak  paired anions
   1  at once      +72.7     1.06        0.16           0.00
   2  at once      +93.1     1.08        0.12           0.03
   3  at once      +71.0     1.06        0.14           0.00
   4  at once      +66.5     1.03        0.11           0.00
   5  at once      +61.2     1.05        0.14           0.00
   1  cooled       +59.9     1.09        0.14           0.00
   2  cooled       +63.2     1.11        0.13           0.00
   3  cooled       +59.8     1.10        0.14           0.00
   4  cooled       +54.0     1.08        0.12           0.00
   5  cooled       +57.3     1.06        0.15           0.00
at once: 5 glasses, lowest +61.2, mean +72.9, standard deviation 12.1
cooled: 5 glasses, lowest +54.0, mean +58.8, standard deviation 3.4
```

The samples are small and were cooled in picoseconds, so a real amorphous film would lie lower, and the limit is an upper bound. The standard deviation is between melts, and leaves out the error of the potential. Only lattices were compared, with nothing calculated of the interface or of reactions at it. Matches in large cells often arise by chance. The potential's own check rates its energies of these glasses as unusually uncertain.

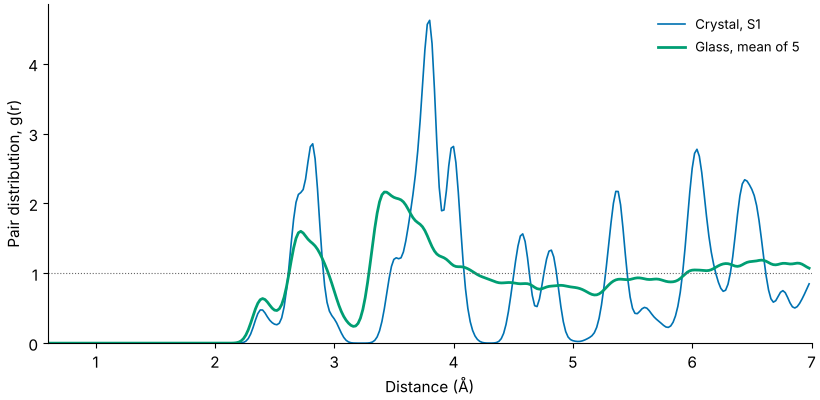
The pair distribution of all atoms in S1 and in the cooled glasses, broadened by 0.05 Å.

Each close polymorph's matches follow. Planes are indexed in the conventional cell on the first line, and a positive strain stretches the film.

```
F1: P4/mbm, a b c 7.590 7.590 33.214, angles 90.0 90.0 90.0, from DFT, at this ordering's positions with shared sites taken as one
substrate  face        film plane  cells, film:substrate  area (Å²)  film's strains (%)
LaAlO3     (0 1 -1 2)  (0 0 1)                       1:2       57.2  -0.30 -0.47
CaF2       (0 0 1)     (0 0 1)                       1:4       58.6  +0.85 +0.85
Si         (0 0 1)     (0 0 1)                       1:4       59.1  +1.25 +1.25
GaP        (0 0 1)     (0 0 1)                       1:4       59.2  +1.34 +1.34
NdGaO3     (1 0 1)     (0 0 1)                       1:1       59.6  +1.85 +1.59
SrTiO3     (0 0 1)     (0 0 1)                       1:4       60.7  +2.68 +2.68
substrates that match: 7 of 29, the first 6 shown
```

```
F3: Cm, a b c 34.372 10.729 11.023, angles 90.0 108.7 90.0, from DFT, at this ordering's positions with shared sites taken as one
substrate  face        film plane  cells, film:substrate  area (Å²)  film's strains (%)
GaP        (0 0 1)     (1 0 0)                       1:8      118.3  +1.39 -1.31
Si         (0 0 1)     (1 0 0)                       1:8      118.1  +1.31 -1.40
NdGaO3     (1 0 1)     (1 0 0)                       1:2      119.2  +1.78 -0.95
CaF2       (0 0 1)     (1 0 0)                       1:8      117.2  +0.90 -1.79
LaAlO3     (0 1 -1 2)  (1 0 0)                       1:4      114.4  -0.41 -2.91
substrates that match: 5 of 29
```

```
F2: C2, a b c 25.372 7.562 22.243, angles 90.0 115.7 90.0, from DFT, at this ordering's positions with shared sites taken as one
substrates that match: 0 of 29
```

```
F4: I4/mcm, a b c 7.609 7.609 22.102, angles 90.0 90.0 90.0, from DFT, at this ordering's positions with shared sites taken as one
substrate  face        film plane  cells, film:substrate  area (Å²)  film's strains (%)
CaF2       (0 0 1)     (0 0 1)                       1:4       58.6  +0.60 +0.60
LaAlO3     (0 1 -1 2)  (0 0 1)                       1:2       57.2  -0.55 -0.71
Si         (0 0 1)     (0 0 1)                       1:4       59.1  +1.00 +1.00
GaP        (0 0 1)     (0 0 1)                       1:4       59.2  +1.09 +1.09
NdGaO3     (1 0 1)     (0 0 1)                       1:1       59.6  +1.60 +1.33
SrTiO3     (0 0 1)     (0 0 1)                       1:4       60.7  +2.43 +2.43
substrates that match: 7 of 29, the first 6 shown
```

```
S1452: P1, a b c 10.889 13.271 15.379, angles 73.6 89.7 65.9, from DFT
substrates that match: 0 of 29
```

```
S1425: P1, a b c 7.643 10.924 23.252, angles 90.0 90.1 90.0, from DFT
substrate  face        film plane  cells, film:substrate  area (Å²)  film's strains (%)
Si         (1 1 0)     (0 0 1)                       1:4       83.5  +0.55 -0.51
GaP        (1 1 0)     (0 0 1)                       1:4       83.7  +0.64 -0.42
CaF2       (1 1 0)     (0 0 1)                       1:4       82.9  +0.15 -0.90
SrTiO3     (1 1 0)     (0 0 1)                       1:4       85.9  +1.97 +0.90
BaF2       (1 1 0)     (0 0 1)                       1:3       80.6  -1.20 -2.24
substrates that match: 5 of 29
```

```
S508: P1, a b c 7.538 15.191 17.469, angles 102.4 102.4 90.5, from DFT
substrate  face        film plane  cells, film:substrate  area (Å²)  film's strains (%)
LaAlO3     (0 1 -1 2)  (0 0 1)                       1:4      114.4  +0.44 -0.57
CaF2       (0 0 1)     (0 0 1)                       1:8      117.2  +1.74 +0.60
Si         (0 0 1)     (0 0 1)                       1:8      118.1  +2.14 +1.01
GaP        (0 0 1)     (0 0 1)                       1:8      118.3  +2.23 +1.09
NdGaO3     (1 0 1)     (0 0 1)                       1:2      119.2  +2.54 +1.55
Pt         (1 1 1)     (0 0 1)                      1:17      113.6  +2.15 -2.87
substrates that match: 6 of 29
```

```
S1289: P1, a b c 7.587 15.275 17.343, angles 102.9 102.6 90.0, from DFT
substrate  face        film plane  cells, film:substrate  area (Å²)  film's strains (%)
CaF2       (0 0 1)     (0 0 1)                       1:8      117.2  +0.89 +0.22
LaAlO3     (0 1 -1 2)  (0 0 1)                       1:4      114.4  -0.34 -1.00
Si         (0 0 1)     (0 0 1)                       1:8      118.1  +1.30 +0.62
GaP        (0 0 1)     (0 0 1)                       1:8      118.3  +1.38 +0.71
NdGaO3     (1 0 1)     (0 0 1)                       1:2      119.2  +1.63 +1.22
substrates that match: 5 of 29
```

Those substrates' conventional cells, in Å, as relaxed in r²SCAN+rVV10:
```
LaAlO3   R-3c      5.351 5.351 13.075
CaF2     Fm-3m     5.413 5.413 5.413
Si       Fd-3m     5.434 5.434 5.434
GaP      F-43m     5.439 5.439 5.439
NdGaO3   Pnma      5.504 7.711 5.429
SrTiO3   Pm-3m     3.897 3.897 3.897
BaF2     Fm-3m     6.166 6.166 6.166
Pt       Fm-3m     3.929 3.929 3.929
```
